# The electronic structure of NaCr3Cl8O, state by state (part 1 of 2)

The nominal charges in NaCr3Cl8O are Na +1, Cr +3, Cl -1 and O -2. A search with a learned interatomic potential found its low states, of which a few were chosen to stand for the rest. The states were relaxed in DFT (VASP 6.6.1, r²SCAN+rVV10, PAW, a cutoff of 600 eV, no spin-orbit coupling and no U), keeping their symmetry. They were picked by the potential's energies, as the lowest states of the close polymorphs and of some unlike ones, with samples of the orderings, so some low states are left out. The relaxations used a coarser k-mesh than the final energies and bands. Spins started parallel, so other magnetic orders weren't tried here. A structure is given by its space group, its conventional cell in Å and degrees, and one atom of each site, with its Wyckoff position and fractional coordinates. Wave vectors and meshes refer to the primitive cell that was calculated, which isn't always the one printed. An atom's neighbours are those within 1.2 times the distance of its nearest, with each distance scaled by the two atoms' covalent radii, and any within the sum of those radii.

F1-4, an ordering of polymorph F1, has 26 atoms in the cell that was calculated.
Its relaxation, from the learned potential's structure, with the volume in Å³/atom, the pressure in GPa, the largest force in eV/Å and the energy in meV/atom above the last step's:
20.712 +0.61 0.219 +0.58
21.128 +0.09 0.214 +1.11
20.746 +0.14 0.040 0.00
Relaxed:
Cm; a 6.013, b 30.165, c 5.954, α 90.0, β 92.7, γ 90.0
Na 4b 0.106 0.831 0.580
Cr 4b 0.486 0.557 0.977
Cr 4b 0.486 0.883 0.989
Cr 4b 0.481 0.782 0.996
Cl 4b 0.667 0.723 0.215
Cl 4b 0.677 0.943 0.196
Cl 4b 0.296 0.935 0.750
Cl 4b 0.172 0.891 0.211
Cl 4b 0.799 0.889 0.759
Cl 2a 0.841 0.000 0.744
Cl 2a 0.153 0.000 0.192
Cl 4b 0.653 0.833 0.249
Cl 4b 0.791 0.771 0.763
O 4b 0.883 0.668 0.841
Na has 5 Cl/O at 2.23–2.88 Å; Cr has 6 Cl/O at 1.84–2.46 Å.
By those neighbours, no two Na share an anion; the Cr polyhedra share edges with one another and form sheets. All the bonds between cations and anions together form a three-dimensional network.

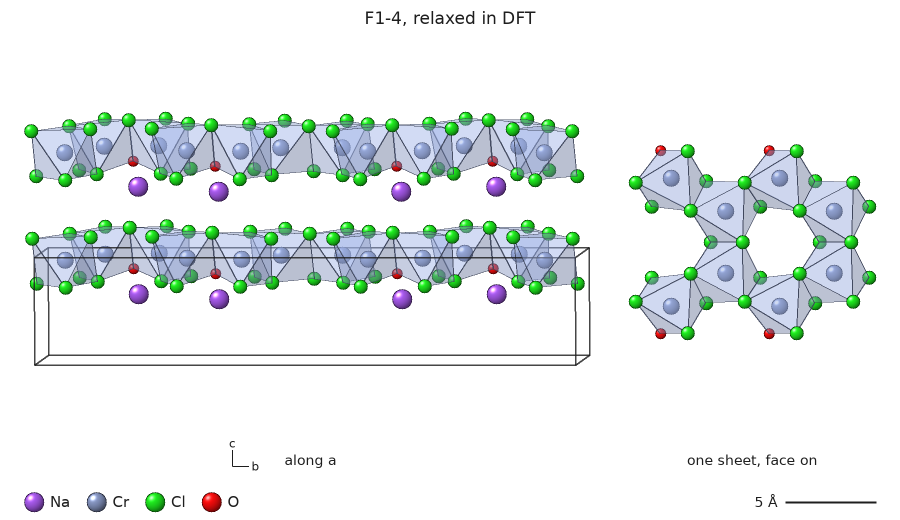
F1-4, relaxed in DFT, seen along a (left) and as one sheet, face on (right), with its conventional cell outlined. Polyhedra are drawn round Cr, and the bonds of Na are left out.

Volume 20.75 Å³/atom. Energy +3.9 meV/atom above DFT's lowest, where the learned potential had +2.9 above its own lowest of these.
On the final k-mesh, 4×4×2, the largest force is 0.039 eV/Å.
The gap is 1.35 eV, and the smallest direct one 1.38 eV.
The valence top lies at Γ in the up spin, and is 59% Cr d, 36% O p and 4% Cl p. Its inverse masses along x, y and z are 0.19, 0.00 and 0.08 per electron mass.
The conduction bottom lies at k = (0.250, 0.250, 0.000) in the calculated cell's axes in the up spin, and is 82% Cr d and 16% Cl p. Its inverse masses along x, y and z are 0.29, 0.25 and 0.21 per electron mass.
The net moment's size is 18.00 μB for the 26 atoms, with O 0.10 and Cr 2.66 to 2.71 in the atoms' spheres.
The relaxation and the bands in r²SCAN+rVV10 took 25.83 CPU core-hours.
The bands nearest the valence top, in eV from it, for the up spin:
Γ: -0.80 -0.76 -0.10 0.00 1.38 1.42 1.47 1.48
Y: -0.82 -0.72 -0.10 0.00 1.39 1.41 1.44 1.45
M: -0.76 -0.66 -0.11 -0.04 1.41 1.44 1.57 1.58
A: -0.74 -0.69 -0.11 -0.04 1.41 1.42 1.53 1.55
L_2: -0.73 -0.66 -0.08 -0.08 1.35 1.38 1.45 1.49
V_2: -0.72 -0.64 -0.12 -0.11 1.42 1.44 1.56 1.58
0.5 of the way from Γ to Y: -0.82 -0.74 -0.10 0.00 1.38 1.42 1.44 1.46
0.5 of the way from Y to M: -0.79 -0.69 -0.11 -0.02 1.41 1.42 1.50 1.51
0.5 of the way from M to A: -0.76 -0.67 -0.11 -0.04 1.41 1.43 1.54 1.56
0.5 of the way from A to Γ: -0.77 -0.72 -0.11 -0.02 1.41 1.42 1.50 1.51
0.5 of the way from L_2 to Γ: -0.75 -0.70 -0.12 -0.06 1.43 1.44 1.54 1.57
0.5 of the way from Γ to V_2: -0.76 -0.70 -0.12 -0.04 1.41 1.42 1.49 1.53
The bands nearest the valence top, in eV from it, for the down spin:
Γ: -1.94 -1.89 -1.78 -1.75 2.05 2.19 2.36 2.38
Y: -1.95 -1.93 -1.78 -1.75 2.03 2.19 2.37 2.40
M: -2.03 -2.02 -1.73 -1.72 2.09 2.22 2.34 2.41
A: -2.01 -1.86 -1.74 -1.73 2.10 2.22 2.35 2.40
L_2: -2.10 -2.07 -1.81 -1.78 2.12 2.19 2.21 2.28
V_2: -2.04 -1.92 -1.73 -1.69 2.09 2.12 2.20 2.28
0.5 of the way from Γ to Y: -1.96 -1.93 -1.78 -1.75 2.04 2.19 2.36 2.39
0.5 of the way from Y to M: -2.03 -2.01 -1.76 -1.76 2.06 2.21 2.36 2.38
0.5 of the way from M to A: -2.02 -1.92 -1.74 -1.72 2.10 2.22 2.35 2.41
0.5 of the way from A to Γ: -2.03 -1.89 -1.76 -1.76 2.08 2.21 2.36 2.38
0.5 of the way from L_2 to Γ: -2.01 -1.98 -1.75 -1.74 2.11 2.20 2.31 2.33
0.5 of the way from Γ to V_2: -1.99 -1.94 -1.76 -1.73 2.09 2.16 2.32 2.34
The density of states per eV and atom, smeared by 0.1 eV, against the energy in eV from the valence top. An orbital's share counts only what lies in the atoms' spheres. Energies with no states are left out. Columns: total, O p, Cl p, Cr d, up, down.
-6.2: 0.03 0.00 0.01 0.00 0.03 0.00
-6.0: 0.25 0.01 0.07 0.01 0.25 0.01
-5.8: 0.51 0.01 0.14 0.02 0.35 0.15
-5.6: 0.67 0.02 0.19 0.03 0.35 0.32
-5.4: 0.77 0.02 0.21 0.05 0.44 0.33
-5.2: 1.11 0.03 0.31 0.09 0.68 0.43
-5.0: 1.32 0.04 0.38 0.10 0.67 0.65
-4.8: 1.27 0.05 0.36 0.12 0.64 0.63
-4.6: 1.17 0.07 0.33 0.14 0.62 0.56
-4.4: 1.23 0.09 0.34 0.17 0.64 0.59
-4.2: 1.00 0.08 0.28 0.14 0.41 0.58
-4.0: 0.94 0.09 0.26 0.13 0.36 0.57
-3.8: 0.91 0.05 0.27 0.12 0.52 0.39
-3.6: 0.93 0.05 0.29 0.11 0.47 0.45
-3.4: 1.06 0.05 0.35 0.10 0.52 0.54
-3.2: 1.12 0.05 0.39 0.09 0.59 0.53
-3.0: 1.21 0.05 0.42 0.10 0.65 0.56
-2.8: 1.29 0.07 0.45 0.11 0.66 0.63
-2.6: 1.16 0.07 0.41 0.09 0.51 0.64
-2.4: 1.10 0.09 0.38 0.10 0.55 0.55
-2.2: 0.83 0.05 0.31 0.06 0.38 0.45
-2.0: 0.60 0.03 0.21 0.10 0.19 0.41
-1.8: 0.77 0.12 0.12 0.31 0.45 0.33
-1.6: 0.67 0.04 0.10 0.35 0.57 0.10
-1.4: 0.67 0.01 0.10 0.40 0.67 0.00
-1.2: 0.57 0.01 0.08 0.35 0.57 0.00
-1.0: 0.31 0.01 0.03 0.21 0.31 0.00
-0.8: 0.23 0.03 0.02 0.14 0.23 0.00
-0.6: 0.16 0.02 0.01 0.09 0.16 0.00
-0.4: 0.01 0.00 0.00 0.00 0.01 0.00
-0.2: 0.15 0.05 0.00 0.08 0.15 0.00
0.0: 0.22 0.07 0.01 0.11 0.22 0.00
0.2: 0.01 0.00 0.00 0.00 0.01 0.00
1.2: 0.04 0.00 0.01 0.03 0.04 0.00
1.4: 0.52 0.00 0.07 0.35 0.52 0.00
1.6: 0.71 0.00 0.10 0.47 0.71 0.00
1.8: 0.25 0.00 0.04 0.17 0.25 0.00
2.0: 0.15 0.00 0.01 0.10 0.01 0.14
2.2: 0.52 0.01 0.02 0.36 0.11 0.41
2.4: 0.95 0.02 0.04 0.67 0.27 0.68
2.6: 1.05 0.03 0.05 0.74 0.25 0.80
2.8: 1.12 0.02 0.06 0.81 0.14 0.98
3.0: 1.07 0.01 0.07 0.79 0.00 1.07
3.2: 0.52 0.00 0.03 0.38 0.00 0.52
3.4: 0.08 0.01 0.00 0.06 0.00 0.08
3.6: 0.32 0.03 0.01 0.22 0.00 0.32
3.8: 0.28 0.02 0.01 0.20 0.00 0.28
4.0: 0.25 0.02 0.01 0.17 0.00 0.25
4.2: 0.24 0.02 0.01 0.16 0.00 0.24
4.4: 0.01 0.00 0.00 0.01 0.00 0.01
5.4: 0.01 0.00 0.00 0.00 0.01 0.00
5.6: 0.01 0.00 0.00 0.00 0.00 0.01
5.8: 0.03 0.00 0.00 0.00 0.03 0.00
6.0: 0.04 0.00 0.00 0.00 0.03 0.01

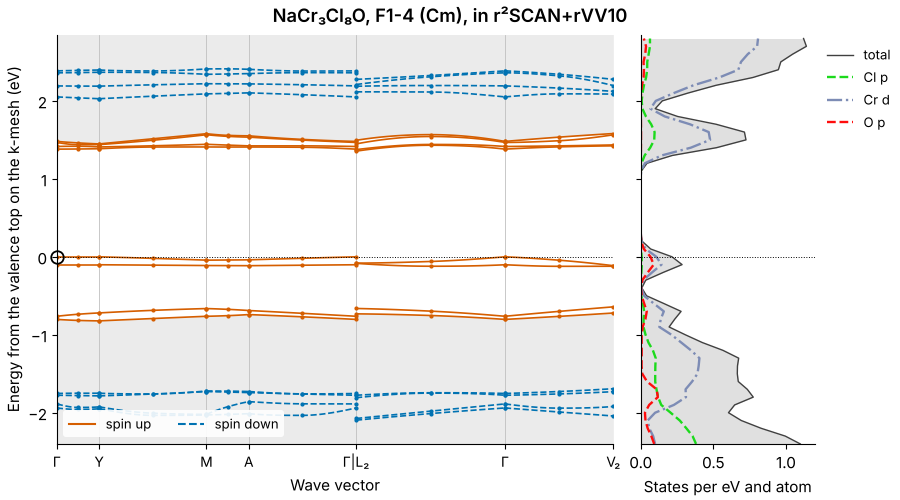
Bands and density of states of F1-4, in its cell of 26 atoms. The gap is 1.35 eV and indirect. The valence top lies at Γ with most weight on Cr d, and the conduction bottom at k = (0.25, 0.25, 0.00) in the calculated cell's axes with most on Cr d. Dots are calculated levels and lines join them in order of energy; only 8 bands round the valence top were kept for each spin, and any others lie in the grey areas. A ring marks the valence top.

F1-6, an ordering of polymorph F1, has 52 atoms in the cell that was calculated.
Its relaxation, from the learned potential's structure, with the volume in Å³/atom, the pressure in GPa, the largest force in eV/Å and the energy in meV/atom above the last step's:
20.700 +0.56 0.199 +0.45
21.116 +0.04 0.188 +1.02
20.721 +0.13 0.022 0.00
Relaxed:
P1; a 7.987, b 8.950, c 15.371, α 81.3, β 82.9, γ 89.9
Na 0.500 0.776 0.662
Na 0.651 0.090 0.336
Na 0.002 0.279 0.664
Na 0.330 0.615 0.338
Cr 0.545 0.414 0.115
Cr 0.387 0.239 0.764
Cr 0.102 0.963 0.886
Cr 0.437 0.291 0.562
Cr 0.264 0.135 0.234
Cr 0.214 0.077 0.435
Cr 0.047 0.915 0.111
Cr 0.885 0.739 0.767
Cr 0.601 0.462 0.888
Cr 0.936 0.790 0.567
Cr 0.767 0.632 0.234
Cr 0.717 0.575 0.435
Cl 0.745 0.832 0.458
Cl 0.638 0.727 0.871
Cl 0.562 0.206 0.886
Cl 0.916 0.999 0.778
Cl 0.345 0.974 0.778
Cl 0.274 0.915 0.999
Cl 0.877 0.972 0.997
Cl 0.633 0.229 0.664
Cl 0.472 0.560 0.542
Cl 0.412 0.035 0.541
Cl 0.510 0.151 0.129
Cl 0.574 0.671 0.128
Cl 0.676 0.313 0.445
Cl 0.808 0.898 0.221
Cl 0.233 0.876 0.220
Cl 0.240 0.335 0.458
Cl 0.963 0.572 0.335
Cl 0.140 0.228 0.867
Cl 0.064 0.706 0.886
Cl 0.420 0.499 0.777
Cl 0.844 0.473 0.783
Cl 0.769 0.416 0.002
Cl 0.376 0.469 0.000
Cl 0.132 0.727 0.667
Cl 0.980 0.054 0.555
Cl 0.899 0.533 0.554
Cl 0.005 0.656 0.117
Cl 0.087 0.172 0.115
Cl 0.174 0.815 0.446
Cl 0.019 0.141 0.335
Cl 0.304 0.401 0.221
Cl 0.735 0.373 0.220
O 0.372 0.092 0.335
O 0.779 0.781 0.666
O 0.611 0.626 0.335
O 0.281 0.282 0.662
Na has 6 Cl/O at 2.23–2.98 Å; Cr has 6 Cl/O at 1.85–2.47 Å.
By those neighbours, no two Na share an anion; the Cr polyhedra share edges with one another and form sheets. All the bonds between cations and anions together form a three-dimensional network.

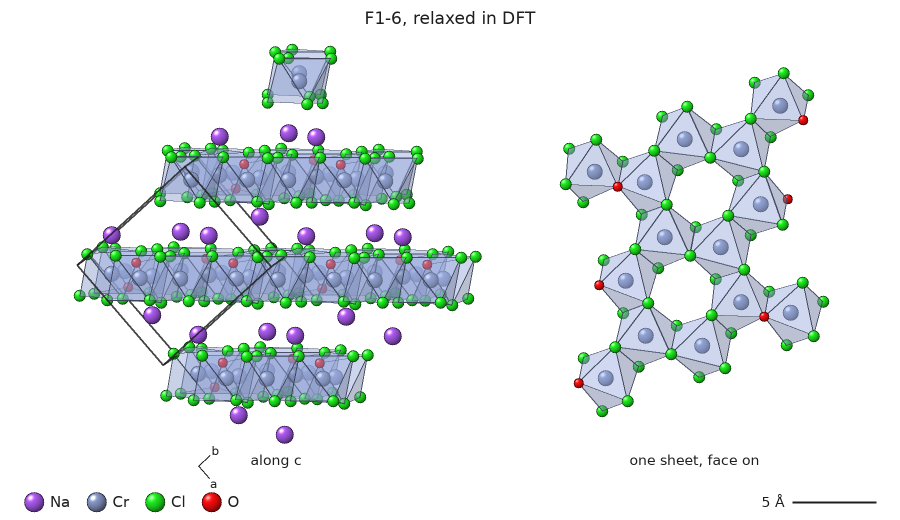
F1-6, relaxed in DFT, seen along c (left) and as one sheet, face on (right), with its conventional cell outlined. Polyhedra are drawn round Cr, and the bonds of Na are left out.

Volume 20.72 Å³/atom. Energy +4.2 meV/atom above DFT's lowest, where the learned potential had +2.9 above its own lowest of these.
On the final k-mesh, 3×3×2, the largest force is 0.024 eV/Å.
The gap is 1.32 eV, and direct.
The valence top lies at k = (0.000, 0.000, 0.500) in the calculated cell's axes in the up spin, and is 58% Cr d, 37% O p and 4% Cl p. Its inverse masses along x, y and z are 0.10, 0.21 and 0.02 per electron mass.
The conduction bottom lies at k = (0.000, 0.000, 0.500) in the calculated cell's axes in the up spin, and is 84% Cr d and 14% Cl p. Its inverse masses along x, y and z are 0.03, 0.46 and 0.05 per electron mass.
The net moment's size is 36.00 μB for the 52 atoms, with O 0.10 and Cr 2.66 to 2.71 in the atoms' spheres.
The relaxation and the bands in r²SCAN+rVV10 took 86.5 CPU core-hours.
The density of states per eV and atom, smeared by 0.1 eV, against the energy in eV from the valence top. An orbital's share counts only what lies in the atoms' spheres. Energies with no states are left out. Columns: total, O p, Cl p, Cr d, up, down.
-6.2: 0.05 0.00 0.01 0.00 0.05 0.00
-6.0: 0.28 0.01 0.08 0.02 0.27 0.01
-5.8: 0.53 0.01 0.14 0.03 0.36 0.17
-5.6: 0.69 0.02 0.19 0.04 0.34 0.35
-5.4: 0.80 0.02 0.22 0.06 0.49 0.32
-5.2: 1.14 0.03 0.33 0.09 0.67 0.47
-5.0: 1.33 0.04 0.39 0.10 0.70 0.64
-4.8: 1.25 0.05 0.36 0.12 0.61 0.64
-4.6: 1.16 0.07 0.32 0.14 0.59 0.56
-4.4: 1.21 0.08 0.34 0.17 0.64 0.58
-4.2: 0.98 0.08 0.27 0.14 0.40 0.58
-4.0: 0.93 0.08 0.26 0.13 0.38 0.54
-3.8: 0.88 0.05 0.26 0.12 0.50 0.38
-3.6: 0.93 0.05 0.30 0.10 0.47 0.46
-3.4: 1.08 0.05 0.36 0.10 0.55 0.53
-3.2: 1.14 0.05 0.39 0.09 0.58 0.56
-3.0: 1.17 0.06 0.41 0.10 0.60 0.57
-2.8: 1.21 0.07 0.42 0.11 0.65 0.56
-2.6: 1.18 0.08 0.41 0.10 0.57 0.61
-2.4: 1.11 0.08 0.40 0.09 0.54 0.58
-2.2: 0.86 0.05 0.33 0.06 0.34 0.52
-2.0: 0.58 0.04 0.19 0.11 0.21 0.37
-1.8: 0.75 0.11 0.12 0.30 0.44 0.31
-1.6: 0.69 0.04 0.10 0.37 0.60 0.09
-1.4: 0.70 0.01 0.10 0.43 0.70 0.00
-1.2: 0.52 0.01 0.08 0.32 0.52 0.00
-1.0: 0.28 0.01 0.03 0.19 0.28 0.00
-0.8: 0.25 0.04 0.02 0.14 0.25 0.00
-0.6: 0.13 0.02 0.01 0.08 0.13 0.00
-0.4: 0.01 0.00 0.00 0.01 0.01 0.00
-0.2: 0.19 0.06 0.00 0.09 0.19 0.00
0.0: 0.18 0.06 0.00 0.09 0.18 0.00
0.2: 0.01 0.00 0.00 0.00 0.01 0.00
1.2: 0.06 0.00 0.01 0.04 0.06 0.00
1.4: 0.56 0.00 0.07 0.37 0.56 0.00
1.6: 0.68 0.00 0.09 0.44 0.68 0.00
1.8: 0.24 0.00 0.03 0.15 0.23 0.00
2.0: 0.17 0.00 0.01 0.12 0.01 0.16
2.2: 0.58 0.01 0.03 0.41 0.14 0.44
2.4: 0.90 0.02 0.04 0.64 0.25 0.66
2.6: 1.08 0.03 0.06 0.76 0.24 0.84
2.8: 1.14 0.02 0.06 0.83 0.13 1.01
3.0: 1.04 0.01 0.07 0.77 0.00 1.04
3.2: 0.44 0.00 0.03 0.33 0.00 0.44
3.4: 0.11 0.01 0.00 0.08 0.00 0.11
3.6: 0.28 0.03 0.01 0.20 0.00 0.28
3.8: 0.31 0.02 0.01 0.22 0.00 0.31
4.0: 0.26 0.02 0.01 0.17 0.00 0.26
4.2: 0.19 0.02 0.01 0.13 0.00 0.19
4.4: 0.01 0.00 0.00 0.01 0.00 0.01
5.4: 0.01 0.00 0.00 0.00 0.01 0.00
5.6: 0.02 0.00 0.00 0.00 0.01 0.01
5.8: 0.03 0.00 0.00 0.00 0.03 0.01
6.0: 0.06 0.00 0.00 0.00 0.03 0.03

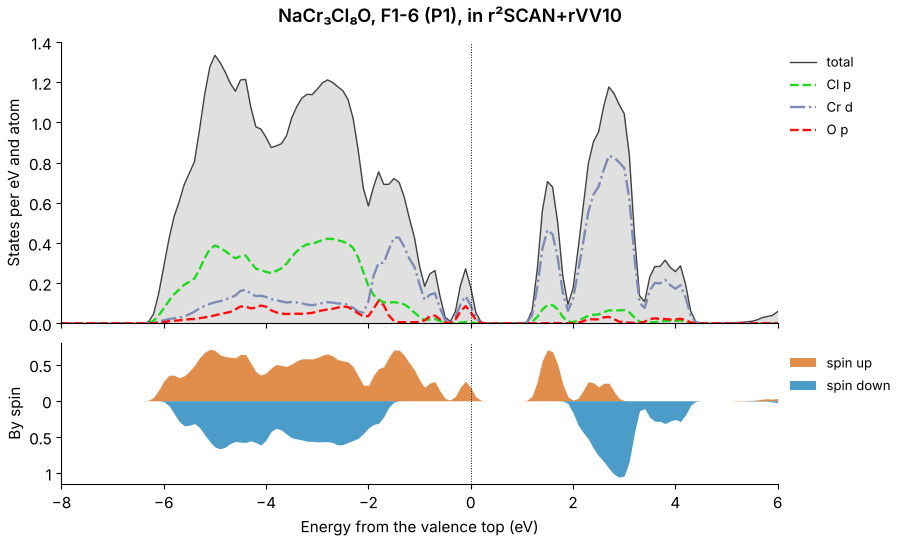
Density of states of F1-6, smeared by 0.1 eV. The gap on the k-mesh is 1.32 eV. The valence top has most weight on Cr d, and the conduction bottom on Cr d. No bands along a path were calculated for this cell of 52 atoms.

F1-60, an ordering of polymorph F1, has 52 atoms in the cell that was calculated.
Relaxed:
P1; a 8.361, b 8.403, c 15.573, α 81.7, β 82.5, γ 89.9
Na 0.972 0.570 0.170
Na 0.916 0.484 0.791
Na 0.475 0.056 0.170
Na 0.388 0.972 0.892
Cr 0.236 0.206 0.608
Cr 0.564 0.567 0.267
Cr 0.792 0.777 0.389
Cr 0.607 0.613 0.068
Cr 0.460 0.428 0.725
Cr 0.380 0.366 0.957
Cr 0.746 0.720 0.616
Cr 0.062 0.068 0.263
Cr 0.290 0.278 0.385
Cr 0.127 0.127 0.062
Cr 0.944 0.917 0.712
Cr 0.899 0.887 0.943
Cl 0.105 0.844 0.830
Cl 0.879 0.139 0.163
Cl 0.950 0.158 0.940
Cl 0.340 0.550 0.385
Cl 0.751 0.507 0.369
Cl 0.111 0.338 0.281
Cl 0.018 0.786 0.279
Cl 0.954 0.705 0.499
Cl 0.076 0.279 0.498
Cl 0.154 0.408 0.054
Cl 0.084 0.847 0.046
Cl 0.700 0.435 0.629
Cl 0.290 0.479 0.617
Cl 0.845 0.606 0.965
Cl 0.236 0.432 0.834
Cl 0.012 0.202 0.715
Cl 0.602 0.340 0.845
Cl 0.378 0.649 0.167
Cl 0.447 0.654 0.947
Cl 0.840 0.050 0.384
Cl 0.248 0.010 0.367
Cl 0.614 0.835 0.282
Cl 0.516 0.286 0.279
Cl 0.451 0.200 0.497
Cl 0.577 0.769 0.500
Cl 0.667 0.896 0.047
Cl 0.561 0.338 0.061
Cl 0.181 0.931 0.612
Cl 0.773 0.999 0.610
Cl 0.735 0.936 0.831
Cl 0.508 0.703 0.721
Cl 0.414 0.152 0.716
O 0.710 0.570 0.166
O 0.887 0.710 0.700
O 0.214 0.072 0.165
O 0.317 0.152 0.981
Na has 5 Cl/O at 2.19–3.02 Å; Cr has 6 Cl/O at 1.84–2.55 Å.
By those neighbours, no two Na share an anion; the Cr polyhedra share edges with one another and form sheets. All the bonds between cations and anions together form a three-dimensional network.
Volume 20.64 Å³/atom. Energy +10.1 meV/atom above DFT's lowest, where the learned potential had +8.7 above its own lowest of these.
On the final k-mesh, 3×3×2, the largest force is 0.024 eV/Å.
The gap is 0.73 eV, and direct to within 0.005 eV.
The valence top lies at k = (0.333, 0.000, 0.000) in the calculated cell's axes in the up spin, and is 63% Cr d, 33% O p and 3% Cl p. Its inverse masses along x, y and z are 0.01, 0.06 and 0.02 per electron mass.
The conduction bottom lies at k = (0.333, 0.000, 0.500) in the calculated cell's axes in the up spin, and is 83% Cr d and 14% Cl p. Its inverse masses along x, y and z are 0.05, 0.47 and 0.00 per electron mass.
The net moment's size is 36.00 μB for the 52 atoms, with O 0.09 to 0.11 and Cr 2.65 to 2.72 in the atoms' spheres.
The relaxation and the bands in r²SCAN+rVV10 took 6116 s on 60 CPU cores (AMD EPYC), not counting earlier runs of it.

F1-SQS, a special quasirandom structure of polymorph F1, has 52 atoms in the cell that was calculated.
Relaxed:
P1; a 8.357, b 8.446, c 15.683, α 96.3, β 98.2, γ 90.2
Na 0.901 0.553 0.183
Na 0.084 0.583 0.827
Na 0.390 0.920 0.168
Na 0.596 0.178 0.884
Cr 0.774 0.769 0.591
Cr 0.453 0.446 0.278
Cr 0.219 0.218 0.387
Cr 0.412 0.396 0.050
Cr 0.566 0.546 0.721
Cr 0.627 0.599 0.962
Cr 0.282 0.273 0.606
Cr 0.928 0.929 0.289
Cr 0.747 0.734 0.396
Cr 0.869 0.857 0.054
Cr 0.056 0.041 0.712
Cr 0.117 0.095 0.942
Cl 0.898 0.098 0.826
Cl 0.079 0.833 0.173
Cl 0.068 0.819 0.957
Cl 0.684 0.451 0.380
Cl 0.270 0.489 0.378
Cl 0.999 0.211 0.278
Cl 0.065 0.292 0.497
Cl 0.237 0.436 0.163
Cl 0.948 0.143 0.047
Cl 0.337 0.546 0.615
Cl 0.734 0.496 0.614
Cl 0.171 0.377 0.946
Cl 0.773 0.513 0.840
Cl 0.017 0.766 0.697
Cl 0.103 0.315 0.710
Cl 0.405 0.604 0.830
Cl 0.616 0.381 0.168
Cl 0.167 0.945 0.388
Cl 0.763 0.013 0.390
Cl 0.408 0.171 0.289
Cl 0.490 0.717 0.282
Cl 0.543 0.787 0.496
Cl 0.440 0.211 0.498
Cl 0.719 0.949 0.167
Cl 0.371 0.112 0.039
Cl 0.428 0.672 0.050
Cl 0.830 0.048 0.609
Cl 0.233 0.002 0.611
Cl 0.662 0.883 0.942
Cl 0.272 0.025 0.828
Cl 0.512 0.266 0.713
Cl 0.616 0.812 0.715
O 0.872 0.727 0.308
O 0.877 0.721 0.497
O 0.806 0.646 0.046
O 0.561 0.393 0.974
Na has 5 or 6 Cl/O at 2.22–3.03 Å; Cr has 5 or 6 Cl/O at 1.80–2.57 Å (uncounted ones from 2.59).
By those neighbours, the Na polyhedra share corners with one another and form isolated groups; the Cr polyhedra share corners and edges with one another and form sheets. All the bonds between cations and anions together form a three-dimensional network.
Volume 20.94 Å³/atom. Energy +31.6 meV/atom above DFT's lowest, where the learned potential had +26.2 above its own lowest of these.
On the final k-mesh, 4×4×2, the largest force is 0.030 eV/Å.
It is a metal, with 0.104 states per eV and atom at the Fermi level (0.104 up and 0.000 down), whose weight in the atoms' spheres is 73% Cr d, 16% O p and 9% Cl p.
The net moment's size is 36.00 μB for the 52 atoms, with O -0.01 to 0.08 and Cr 2.51 to 2.97 in the atoms' spheres.
The relaxation and the bands in r²SCAN+rVV10 took 12533 s on 60 CPU cores (AMD EPYC).

F2-1, one ordering of polymorph F2, has 26 atoms in the cell that was calculated.
Its relaxation, from the learned potential's structure, with the volume in Å³/atom, the pressure in GPa, the largest force in eV/Å and the energy in meV/atom above the last step's:
20.613 +0.56 0.166 +0.52
21.028 +0.06 0.178 +1.10
20.658 +0.10 0.040 0.00
Relaxed:
P1; a 6.016, b 8.264, c 11.671, α 80.3, β 88.9, γ 70.1
Na 0.264 0.707 0.636
Na 0.908 0.391 0.309
Cr 0.535 0.894 0.398
Cr 0.890 0.205 0.728
Cr 0.444 0.088 0.601
Cr 0.771 0.437 0.954
Cr 0.093 0.767 0.270
Cr 0.197 0.565 0.072
Cl 0.568 0.165 0.415
Cl 0.917 0.468 0.766
Cl 0.600 0.397 0.134
Cl 0.236 0.831 0.088
Cl 0.503 0.350 0.651
Cl 0.045 0.256 0.544
Cl 0.284 0.038 0.787
Cl 0.832 0.950 0.691
Cl 0.761 0.168 0.917
Cl 0.147 0.300 0.046
Cl 0.381 0.585 0.880
Cl 0.147 0.031 0.317
Cl 0.935 0.715 0.457
Cl 0.816 0.698 0.981
Cl 0.477 0.631 0.373
Cl 0.701 0.922 0.208
O 0.442 0.889 0.552
O 0.100 0.562 0.223
Na has 5 Cl/O at 2.22–2.88 Å; Cr has 6 Cl/O at 1.84–2.49 Å.
By those neighbours, no two Na share an anion; the Cr polyhedra share edges with one another and form sheets. All the bonds between cations and anions together form a three-dimensional network.

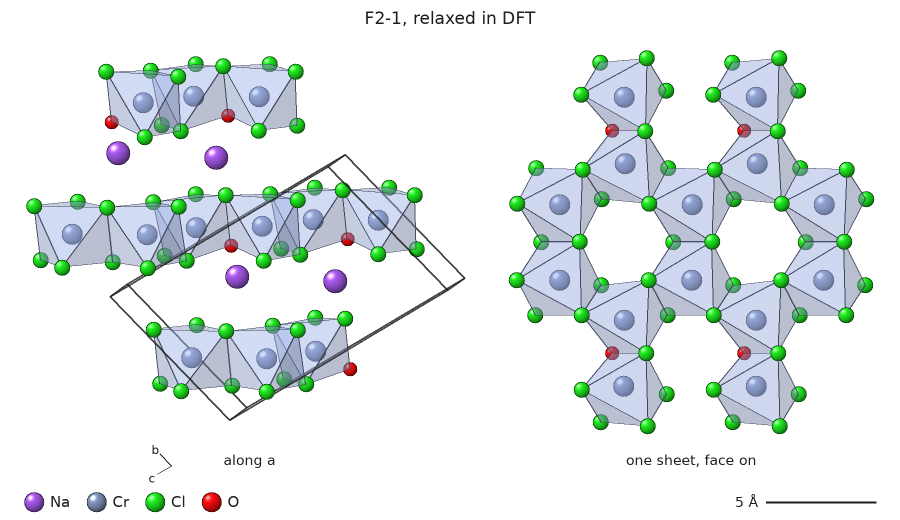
F2-1, relaxed in DFT, seen along a (left) and as one sheet, face on (right), with its conventional cell outlined. Polyhedra are drawn round Cr, and the bonds of Na are left out.

Volume 20.66 Å³/atom. Energy +4.4 meV/atom above DFT's lowest, where the learned potential had +3.2 above its own lowest of these.
On the final k-mesh, 4×3×2, the largest force is 0.041 eV/Å.
The gap is 1.04 eV, and the smallest direct one 1.08 eV.
The valence top lies at Z in the up spin, and is 60% Cr d, 35% O p and 4% Cl p. Its inverse masses along x, y and z are 0.15, 0.08 and 0.03 per electron mass.
The conduction bottom lies at X in the up spin, and is 82% Cr d and 14% Cl p. Its inverse masses along x, y and z are 0.10, 0.65 and 0.00 per electron mass.
The net moment's size is 18.00 μB for the 26 atoms, with O 0.09 to 0.10 and Cr 2.66 to 2.72 in the atoms' spheres.
The relaxation and the bands in r²SCAN+rVV10 took 2497 s on 60 CPU cores (Intel(R) Xeon(R) Processor).
The bands nearest the valence top, in eV from it, for the up spin:
Γ: -1.26 -1.15 -1.08 -0.95 -0.83 -0.76 -0.19 -0.02 1.06 1.16 1.26 1.37 1.40 1.58 1.62 1.84
X: -1.23 -1.13 -1.08 -0.97 -0.78 -0.73 -0.21 -0.05 1.04 1.17 1.23 1.35 1.45 1.48 1.61 1.72
Y: -1.27 -1.16 -1.09 -0.92 -0.82 -0.77 -0.18 -0.02 1.06 1.18 1.25 1.35 1.41 1.57 1.62 1.83
Z: -1.28 -1.16 -1.11 -1.03 -0.81 -0.75 -0.18 0.01 1.18 1.23 1.33 1.40 1.47 1.65 1.70 1.87
R_2: -1.25 -1.17 -1.09 -1.05 -0.77 -0.71 -0.21 -0.06 1.18 1.22 1.30 1.41 1.48 1.63 1.72 1.74
T_2: -1.27 -1.15 -1.11 -1.01 -0.84 -0.78 -0.18 0.00 1.19 1.22 1.27 1.45 1.48 1.66 1.70 1.88
U_2: -1.28 -1.14 -1.06 -1.04 -0.78 -0.72 -0.21 -0.06 1.15 1.22 1.28 1.46 1.47 1.63 1.72 1.75
V_2: -1.22 -1.15 -1.07 -0.98 -0.78 -0.72 -0.21 -0.05 1.04 1.17 1.24 1.31 1.45 1.49 1.61 1.75
0.5 of the way from Γ to X: -1.23 -1.13 -1.08 -0.96 -0.81 -0.74 -0.20 -0.03 1.05 1.17 1.24 1.34 1.42 1.54 1.61 1.77
0.5 of the way from Y to Γ: -1.26 -1.15 -1.08 -0.94 -0.83 -0.76 -0.19 -0.02 1.06 1.17 1.26 1.36 1.41 1.57 1.62 1.83
0.5 of the way from Γ to Z: -1.27 -1.15 -1.10 -0.99 -0.83 -0.74 -0.18 -0.01 1.14 1.18 1.31 1.39 1.42 1.62 1.66 1.85
0.5 of the way from R_2 to Γ: -1.24 -1.15 -1.08 -0.99 -0.79 -0.73 -0.20 -0.04 1.14 1.18 1.29 1.39 1.44 1.60 1.67 1.78
0.5 of the way from Γ to T_2: -1.27 -1.15 -1.11 -0.97 -0.82 -0.76 -0.18 -0.01 1.14 1.18 1.29 1.39 1.45 1.62 1.66 1.86
0.5 of the way from U_2 to Γ: -1.24 -1.14 -1.08 -0.99 -0.81 -0.73 -0.20 -0.04 1.14 1.18 1.26 1.38 1.46 1.60 1.67 1.79
0.5 of the way from Γ to V_2: -1.24 -1.14 -1.09 -0.95 -0.80 -0.75 -0.20 -0.03 1.05 1.17 1.24 1.34 1.43 1.55 1.61 1.78
The bands nearest the valence top, in eV from it, for the down spin:
Γ: -2.49 -2.38 -2.21 -2.15 -2.02 -2.02 -1.82 -1.71 1.87 1.96 2.10 2.19 2.27 2.28 2.32 2.47
X: -2.44 -2.39 -2.33 -2.25 -2.21 -2.18 -1.82 -1.73 1.88 1.94 1.96 2.09 2.18 2.25 2.35 2.42
Y: -2.44 -2.39 -2.36 -2.20 -2.14 -2.04 -1.84 -1.71 1.87 1.96 2.10 2.19 2.26 2.29 2.31 2.43
Z: -2.42 -2.34 -2.33 -2.16 -2.12 -1.97 -1.85 -1.71 1.83 1.94 2.10 2.20 2.27 2.30 2.39 2.46
R_2: -2.46 -2.38 -2.34 -2.22 -2.18 -2.08 -1.85 -1.72 1.88 1.92 1.96 2.11 2.19 2.26 2.37 2.44
T_2: -2.34 -2.27 -2.22 -2.13 -2.02 -2.01 -1.83 -1.71 1.85 1.94 2.10 2.20 2.28 2.30 2.37 2.45
U_2: -2.48 -2.40 -2.29 -2.22 -2.13 -2.12 -1.84 -1.73 1.88 1.95 1.97 2.10 2.18 2.24 2.36 2.44
V_2: -2.51 -2.36 -2.34 -2.24 -2.22 -2.14 -1.82 -1.73 1.87 1.93 1.95 2.09 2.18 2.27 2.35 2.42
0.5 of the way from Γ to X: -2.45 -2.38 -2.33 -2.28 -2.17 -2.10 -1.82 -1.72 1.90 1.93 2.05 2.17 2.24 2.25 2.32 2.43
0.5 of the way from Y to Γ: -2.46 -2.38 -2.23 -2.20 -2.08 -2.03 -1.83 -1.71 1.87 1.96 2.10 2.19 2.27 2.28 2.31 2.45
0.5 of the way from Γ to Z: -2.42 -2.34 -2.25 -2.16 -2.09 -2.00 -1.84 -1.71 1.85 1.95 2.10 2.20 2.27 2.30 2.35 2.47
0.5 of the way from R_2 to Γ: -2.55 -2.39 -2.31 -2.20 -2.15 -2.10 -1.82 -1.71 1.89 1.96 2.04 2.18 2.23 2.25 2.33 2.47
0.5 of the way from Γ to T_2: -2.42 -2.34 -2.23 -2.16 -2.13 -2.01 -1.83 -1.71 1.85 1.95 2.10 2.20 2.27 2.30 2.34 2.46
0.5 of the way from U_2 to Γ: -2.52 -2.38 -2.33 -2.23 -2.15 -2.09 -1.83 -1.72 1.90 1.96 2.04 2.18 2.23 2.25 2.33 2.47
0.5 of the way from Γ to V_2: -2.46 -2.41 -2.35 -2.23 -2.15 -2.12 -1.81 -1.71 1.89 1.93 2.04 2.16 2.24 2.25 2.33 2.44
The density of states per eV and atom, smeared by 0.1 eV, against the energy in eV from the valence top. An orbital's share counts only what lies in the atoms' spheres. Energies with no states are left out. Columns: total, O p, Cl p, Cr d, up, down.
-6.4: 0.02 0.00 0.01 0.00 0.02 0.00
-6.2: 0.19 0.00 0.05 0.01 0.19 0.01
-6.0: 0.40 0.01 0.11 0.02 0.27 0.13
-5.8: 0.52 0.01 0.14 0.03 0.32 0.20
-5.6: 0.68 0.02 0.19 0.04 0.38 0.30
-5.4: 1.01 0.03 0.29 0.08 0.63 0.38
-5.2: 1.21 0.03 0.35 0.10 0.65 0.56
-5.0: 1.20 0.04 0.34 0.11 0.60 0.60
-4.8: 1.19 0.06 0.34 0.13 0.62 0.57
-4.6: 1.16 0.08 0.32 0.15 0.62 0.53
-4.4: 1.17 0.09 0.32 0.16 0.58 0.59
-4.2: 1.00 0.08 0.28 0.13 0.40 0.59
-4.0: 0.99 0.08 0.29 0.13 0.44 0.56
-3.8: 0.94 0.05 0.29 0.11 0.50 0.44
-3.6: 1.00 0.05 0.32 0.11 0.51 0.49
-3.4: 1.08 0.05 0.36 0.10 0.57 0.51
-3.2: 1.12 0.05 0.39 0.09 0.60 0.52
-3.0: 1.22 0.06 0.43 0.11 0.63 0.59
-2.8: 1.18 0.07 0.41 0.10 0.57 0.61
-2.6: 1.19 0.09 0.42 0.10 0.58 0.62
-2.4: 1.01 0.07 0.36 0.10 0.49 0.52
-2.2: 0.78 0.05 0.27 0.10 0.30 0.48
-2.0: 0.63 0.04 0.14 0.24 0.41 0.22
-1.8: 0.79 0.10 0.14 0.32 0.53 0.26
-1.6: 0.56 0.03 0.09 0.30 0.48 0.09
-1.4: 0.44 0.00 0.06 0.27 0.44 0.00
-1.2: 0.43 0.01 0.06 0.27 0.43 0.00
-1.0: 0.34 0.01 0.04 0.23 0.34 0.00
-0.8: 0.31 0.04 0.03 0.18 0.31 0.00
-0.6: 0.08 0.01 0.01 0.05 0.08 0.00
-0.4: 0.02 0.01 0.00 0.01 0.02 0.00
-0.2: 0.19 0.06 0.01 0.10 0.19 0.00
0.0: 0.17 0.05 0.01 0.09 0.17 0.00
0.2: 0.01 0.00 0.00 0.01 0.01 0.00
1.0: 0.10 0.00 0.01 0.07 0.10 0.00
1.2: 0.41 0.00 0.05 0.27 0.41 0.00
1.4: 0.41 0.00 0.06 0.27 0.41 0.00
1.6: 0.37 0.00 0.05 0.24 0.36 0.00
1.8: 0.41 0.00 0.04 0.28 0.23 0.18
2.0: 0.43 0.00 0.02 0.31 0.04 0.40
2.2: 0.67 0.01 0.03 0.48 0.15 0.51
2.4: 0.80 0.02 0.05 0.57 0.23 0.58
2.6: 1.05 0.04 0.06 0.73 0.30 0.75
2.8: 1.03 0.01 0.06 0.75 0.08 0.95
3.0: 0.79 0.00 0.04 0.59 0.00 0.79
3.2: 0.42 0.00 0.03 0.31 0.00 0.42
3.4: 0.16 0.01 0.00 0.11 0.00 0.16
3.6: 0.29 0.03 0.01 0.20 0.00 0.29
3.8: 0.26 0.02 0.01 0.18 0.00 0.26
4.0: 0.29 0.02 0.01 0.20 0.00 0.29
4.2: 0.18 0.01 0.01 0.12 0.00 0.18
4.4: 0.01 0.00 0.00 0.00 0.00 0.01
5.2: 0.01 0.00 0.00 0.00 0.01 0.00
5.4: 0.01 0.00 0.00 0.00 0.00 0.01
5.6: 0.02 0.00 0.00 0.00 0.01 0.00
5.8: 0.05 0.00 0.00 0.00 0.04 0.01
6.0: 0.09 0.00 0.00 0.00 0.06 0.04
6.2: 0.13 0.00 0.01 0.00 0.08 0.05
6.4: 0.20 0.00 0.01 0.00 0.13 0.07
6.6: 0.27 0.00 0.01 0.00 0.15 0.11
6.8: 0.35 0.00 0.02 0.01 0.23 0.11
7.0: 0.36 0.00 0.01 0.01 0.21 0.14
7.2: 0.44 0.00 0.02 0.01 0.23 0.20
7.4: 0.57 0.00 0.02 0.01 0.33 0.25
7.6: 0.59 0.00 0.03 0.01 0.35 0.24
7.8: 0.68 0.00 0.03 0.02 0.34 0.33
8.0: 0.70 0.01 0.03 0.02 0.36 0.33

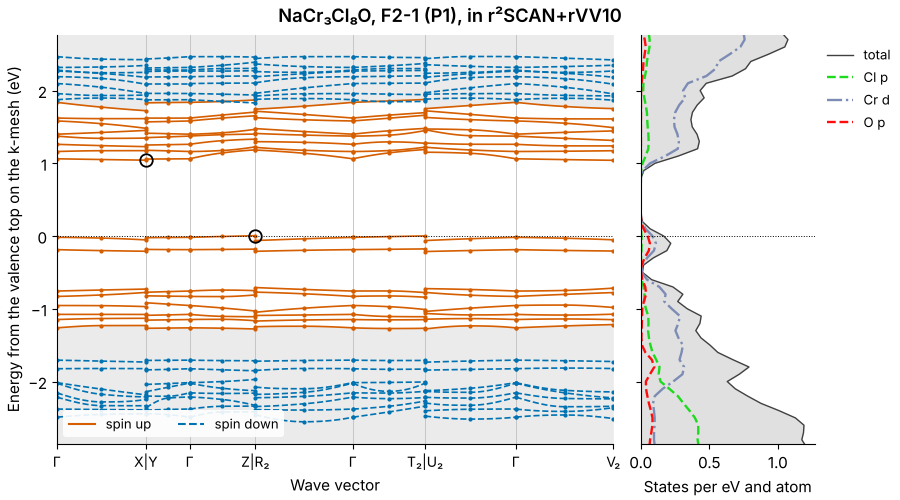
Bands and density of states of F2-1, in its cell of 26 atoms. The gap is 1.04 eV and indirect. The valence top lies at Z with most weight on Cr d, and the conduction bottom at X with most on Cr d. Dots are calculated levels and lines join them in order of energy; only 16 bands round the valence top were kept for each spin, and any others lie in the grey areas. Rings mark the band edges.

F2-240, an ordering of polymorph F2, has 52 atoms in the cell that was calculated.
Relaxed:
P1; a 8.566, b 11.709, c 11.809, α 83.1, β 78.6, γ 68.8
Na 0.365 0.073 0.343
Na 0.239 0.424 0.665
Na 0.859 0.583 0.355
Na 0.867 0.902 0.683
Cr 0.828 0.269 0.607
Cr 0.320 0.455 0.284
Cr 0.165 0.709 0.381
Cr 0.152 0.399 0.059
Cr 0.652 0.558 0.727
Cr 0.807 0.631 0.955
Cr 0.318 0.794 0.615
Cr 0.823 0.951 0.275
Cr 0.671 0.203 0.372
Cr 0.663 0.879 0.051
Cr 0.170 0.042 0.716
Cr 0.319 0.116 0.944
Cl 0.714 0.127 0.570
Cl 0.272 0.867 0.425
Cl 0.685 0.813 0.249
Cl 0.280 0.198 0.756
Cl 0.098 0.510 0.883
Cl 0.706 0.472 0.908
Cl 0.879 0.832 0.454
Cl 0.104 0.808 0.204
Cl 0.448 0.593 0.309
Cl 0.187 0.654 0.585
Cl 0.776 0.359 0.425
Cl 0.183 0.319 0.250
Cl 0.273 0.536 0.097
Cl 0.870 0.520 0.133
Cl 0.106 0.151 0.535
Cl 0.052 0.247 0.024
Cl 0.771 0.701 0.759
Cl 0.923 0.429 0.635
Cl 0.885 0.164 0.785
Cl 0.600 0.990 0.873
Cl 0.209 0.971 0.906
Cl 0.385 0.325 0.455
Cl 0.601 0.314 0.202
Cl 0.950 0.094 0.293
Cl 0.788 0.019 0.083
Cl 0.418 0.270 0.975
Cl 0.370 0.019 0.124
Cl 0.561 0.396 0.700
Cl 0.600 0.649 0.543
Cl 0.530 0.739 0.034
Cl 0.449 0.936 0.626
Cl 0.380 0.685 0.795
O 0.125 0.568 0.360
O 0.855 0.764 0.982
O 0.122 0.909 0.685
O 0.626 0.068 0.345
Na has 5 or 6 Cl/O at 2.22–2.95 Å; Cr has 6 Cl/O at 1.82–2.50 Å.
By those neighbours, no two Na share an anion; the Cr polyhedra share edges with one another and form sheets. All the bonds between cations and anions together form a three-dimensional network.
Volume 20.79 Å³/atom. Energy +16.1 meV/atom above DFT's lowest, where the learned potential had +14.2 above its own lowest of these.
On the final k-mesh, 3×2×2, the largest force is 0.044 eV/Å.
The gap is 0.67 eV, and direct to within 0.005 eV.
The valence top lies at k = (0.000, 0.000, 0.500) in the calculated cell's axes in the up spin, and is 58% Cr d, 38% O p and 3% Cl p. Its inverse masses along x, y and z are 0.02, 0.02 and 0.06 per electron mass.
The conduction bottom lies at k = (0.333, 0.500, 0.000) in the calculated cell's axes in the up spin, and is 83% Cr d and 15% Cl p. Its inverse masses along x, y and z are 0.07, 0.02 and 0.00 per electron mass.
The net moment's size is 36.00 μB for the 52 atoms, with O 0.09 to 0.11 and Cr 2.65 to 2.72 in the atoms' spheres.
The relaxation and the bands in r²SCAN+rVV10 took 15985 s on 60 CPU cores (Intel(R) Xeon(R) Processor).

F2-38, an ordering of polymorph F2, has 52 atoms in the cell that was calculated.
Relaxed:
P1; a 8.443, b 11.624, c 11.731, α 81.9, β 81.4, γ 71.6
Na 0.271 0.025 0.357
Na 0.229 0.484 0.641
Na 0.777 0.518 0.366
Na 0.749 0.850 0.687
Cr 0.817 0.281 0.601
Cr 0.341 0.451 0.280
Cr 0.187 0.733 0.408
Cr 0.166 0.394 0.055
Cr 0.662 0.565 0.731
Cr 0.816 0.613 0.929
Cr 0.321 0.777 0.592
Cr 0.845 0.946 0.275
Cr 0.675 0.230 0.399
Cr 0.673 0.889 0.048
Cr 0.158 0.061 0.717
Cr 0.330 0.118 0.942
Cl 0.705 0.125 0.583
Cl 0.728 0.798 0.236
Cl 0.280 0.208 0.754
Cl 0.099 0.495 0.872
Cl 0.702 0.459 0.915
Cl 0.082 0.566 0.364
Cl 0.899 0.845 0.459
Cl 0.117 0.838 0.213
Cl 0.445 0.607 0.311
Cl 0.218 0.304 0.243
Cl 0.287 0.538 0.091
Cl 0.924 0.773 0.956
Cl 0.897 0.510 0.123
Cl 0.060 0.903 0.685
Cl 0.099 0.168 0.536
Cl 0.069 0.232 0.025
Cl 0.921 0.441 0.632
Cl 0.894 0.177 0.790
Cl 0.604 0.004 0.870
Cl 0.215 0.970 0.904
Cl 0.578 0.066 0.350
Cl 0.395 0.340 0.461
Cl 0.616 0.338 0.216
Cl 0.936 0.110 0.309
Cl 0.796 0.033 0.085
Cl 0.429 0.275 0.975
Cl 0.401 0.007 0.121
Cl 0.560 0.400 0.687
Cl 0.614 0.672 0.543
Cl 0.562 0.737 0.017
Cl 0.419 0.948 0.630
Cl 0.386 0.674 0.787
O 0.283 0.844 0.442
O 0.226 0.664 0.557
O 0.769 0.334 0.450
O 0.768 0.665 0.779
Na has 5 Cl/O at 2.17–2.88 Å; Cr has 6 Cl/O at 1.84–2.51 Å.
By those neighbours, no two Na share an anion; the Cr polyhedra share edges with one another and form sheets. All the bonds between cations and anions together form a three-dimensional network.
Volume 20.67 Å³/atom. Energy +11.1 meV/atom above DFT's lowest, where the learned potential had +8.4 above its own lowest of these.
On the final k-mesh, 3×2×2, the largest force is 0.040 eV/Å.
The gap is 0.53 eV, and the smallest direct one 0.54 eV.
The valence top lies at k = (0.333, 0.500, 0.500) in the calculated cell's axes in the up spin, and is 62% Cr d and 35% O p. Its inverse masses along x, y and z are 0.04, 0.03 and 0.01 per electron mass.
The conduction bottom lies at k = (0.000, 0.000, 0.000) in the calculated cell's axes in the up spin, and is 83% Cr d and 14% Cl p. Its inverse masses along x, y and z are 0.15, 0.09 and 0.21 per electron mass.
The net moment's size is 36.00 μB for the 52 atoms, with O 0.08 to 0.10 and Cr 2.62 to 2.72 in the atoms' spheres.
The relaxation and the bands in r²SCAN+rVV10 took 13373 s on 60 CPU cores (Intel(R) Xeon(R) Processor).

F2-5, one ordering of polymorph F2, has 52 atoms in the cell that was calculated.
Its relaxation, from the learned potential's structure, with the volume in Å³/atom, the pressure in GPa, the largest force in eV/Å and the energy in meV/atom above the last step's:
20.570 +0.57 0.177 +0.45
20.984 +0.02 0.173 +0.98
20.608 +0.09 0.018 0.00
Relaxed:
P-1; a 8.586, b 11.443, c 11.656, α 80.9, β 82.5, γ 72.1
Na 2i 0.269 0.020 0.360
Na 2i 0.253 0.353 0.693
Cr 2i 0.829 0.275 0.602
Cr 2i 0.343 0.441 0.276
Cr 2i 0.171 0.384 0.050
Cr 2i 0.314 0.777 0.601
Cr 2i 0.835 0.942 0.267
Cr 2i 0.679 0.894 0.069
Cl 2i 0.095 0.505 0.873
Cl 2i 0.713 0.466 0.913
Cl 2i 0.082 0.553 0.355
Cl 2i 0.892 0.824 0.454
Cl 2i 0.111 0.836 0.213
Cl 2i 0.429 0.607 0.313
Cl 2i 0.207 0.616 0.586
Cl 2i 0.230 0.288 0.239
Cl 2i 0.931 0.774 0.981
Cl 2i 0.062 0.894 0.685
Cl 2i 0.594 0.994 0.872
Cl 2i 0.211 0.947 0.917
Cl 2i 0.587 0.058 0.368
Cl 2i 0.409 0.333 0.461
Cl 2i 0.603 0.331 0.208
Cl 2i 0.416 0.276 0.956
O 2i 0.737 0.168 0.551
O 2i 0.737 0.837 0.220
Na has 5 or 6 Cl/O at 2.23–3.00 Å; Cr has 6 Cl/O at 1.85–2.48 Å.
By those neighbours, no two Na share an anion; the Cr polyhedra share edges with one another and form sheets. All the bonds between cations and anions together form a three-dimensional network.

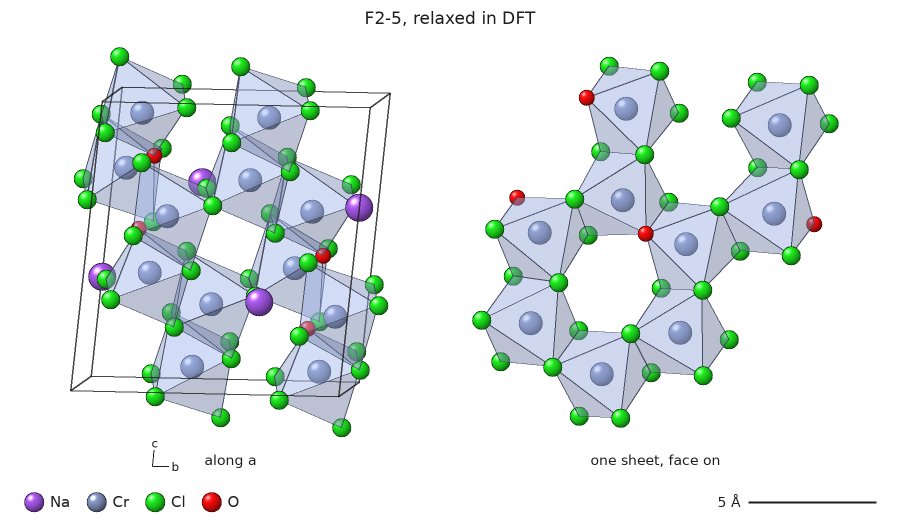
F2-5, relaxed in DFT, seen along a (left) and as one sheet, face on (right), with its conventional cell outlined. Polyhedra are drawn round Cr, and the bonds of Na are left out.

Volume 20.61 Å³/atom. Energy +5.5 meV/atom above DFT's lowest, where the learned potential had +3.8 above its own lowest of these.
On the final k-mesh, 3×2×2, the largest force is 0.020 eV/Å.
The gap is 1.10 eV, and the smallest direct one 1.11 eV.
The valence top lies at k = (0.333, 0.500, 0.000) in the calculated cell's axes in the up spin, and is 59% Cr d, 36% O p and 4% Cl p. Its inverse masses along x, y and z are 0.07, 0.02 and 0.06 per electron mass.
The conduction bottom lies at k = (0.000, 0.000, 0.000) in the calculated cell's axes in the up spin, and is 84% Cr d and 14% Cl p. Its inverse masses along x, y and z are 0.14, 0.05 and 0.26 per electron mass.
The net moment's size is 36.00 μB for the 52 atoms, with O 0.09 and Cr 2.67 to 2.71 in the atoms' spheres.
The relaxation and the bands in r²SCAN+rVV10 took 95.87 CPU core-hours.
The density of states per eV and atom, smeared by 0.1 eV, against the energy in eV from the valence top. An orbital's share counts only what lies in the atoms' spheres. Energies with no states are left out. Columns: total, O p, Cl p, Cr d, up, down.
-6.4: 0.04 0.00 0.01 0.00 0.04 0.00
-6.2: 0.20 0.00 0.06 0.01 0.19 0.01
-6.0: 0.40 0.01 0.11 0.02 0.27 0.14
-5.8: 0.50 0.01 0.14 0.02 0.27 0.24
-5.6: 0.67 0.02 0.18 0.04 0.41 0.25
-5.4: 0.97 0.02 0.28 0.07 0.61 0.37
-5.2: 1.24 0.03 0.36 0.10 0.66 0.57
-5.0: 1.20 0.04 0.34 0.11 0.60 0.60
-4.8: 1.19 0.06 0.34 0.12 0.60 0.58
-4.6: 1.16 0.08 0.32 0.14 0.60 0.55
-4.4: 1.15 0.09 0.32 0.16 0.58 0.57
-4.2: 1.03 0.08 0.29 0.14 0.47 0.56
-4.0: 0.99 0.08 0.28 0.13 0.42 0.57
-3.8: 0.92 0.05 0.28 0.11 0.46 0.46
-3.6: 0.94 0.04 0.31 0.10 0.50 0.44
-3.4: 1.09 0.05 0.37 0.10 0.58 0.51
-3.2: 1.14 0.05 0.39 0.10 0.60 0.54
-3.0: 1.12 0.06 0.39 0.10 0.57 0.56
-2.8: 1.19 0.07 0.42 0.11 0.60 0.59
-2.6: 1.19 0.08 0.42 0.11 0.61 0.58
-2.4: 1.10 0.08 0.40 0.09 0.52 0.58
-2.2: 0.81 0.05 0.29 0.08 0.27 0.54
-2.0: 0.64 0.05 0.15 0.22 0.38 0.26
-1.8: 0.75 0.11 0.13 0.29 0.49 0.26
-1.6: 0.62 0.03 0.09 0.34 0.57 0.05
-1.4: 0.46 0.00 0.06 0.29 0.46 0.00
-1.2: 0.40 0.01 0.05 0.26 0.40 0.00
-1.0: 0.36 0.01 0.04 0.24 0.36 0.00
-0.8: 0.31 0.04 0.02 0.18 0.31 0.00
-0.6: 0.07 0.01 0.01 0.04 0.07 0.00
-0.4: 0.02 0.01 0.00 0.01 0.02 0.00
-0.2: 0.18 0.06 0.00 0.09 0.18 0.00
0.0: 0.18 0.05 0.01 0.09 0.18 0.00
0.2: 0.01 0.00 0.00 0.01 0.01 0.00
1.0: 0.07 0.00 0.01 0.05 0.07 0.00
1.2: 0.38 0.00 0.05 0.25 0.38 0.00
1.4: 0.46 0.00 0.06 0.30 0.46 0.00
1.6: 0.39 0.00 0.05 0.26 0.38 0.01
1.8: 0.41 0.00 0.04 0.28 0.23 0.18
2.0: 0.38 0.00 0.02 0.27 0.03 0.35
2.2: 0.66 0.01 0.03 0.47 0.15 0.50
2.4: 0.87 0.02 0.05 0.61 0.25 0.62
2.6: 0.96 0.03 0.06 0.67 0.26 0.70
2.8: 1.10 0.02 0.06 0.80 0.09 1.00
3.0: 0.81 0.00 0.05 0.60 0.00 0.80
3.2: 0.42 0.00 0.03 0.31 0.00 0.42
3.4: 0.16 0.01 0.00 0.11 0.00 0.16
3.6: 0.26 0.02 0.01 0.19 0.00 0.26
3.8: 0.30 0.02 0.01 0.21 0.00 0.30
4.0: 0.30 0.02 0.01 0.20 0.00 0.30
4.2: 0.16 0.01 0.01 0.11 0.00 0.16
4.4: 0.01 0.00 0.00 0.00 0.00 0.01
5.2: 0.01 0.00 0.00 0.00 0.00 0.00
5.4: 0.01 0.00 0.00 0.00 0.00 0.01
5.6: 0.03 0.00 0.00 0.00 0.02 0.00
5.8: 0.06 0.00 0.00 0.00 0.04 0.02
6.0: 0.08 0.00 0.00 0.00 0.05 0.03

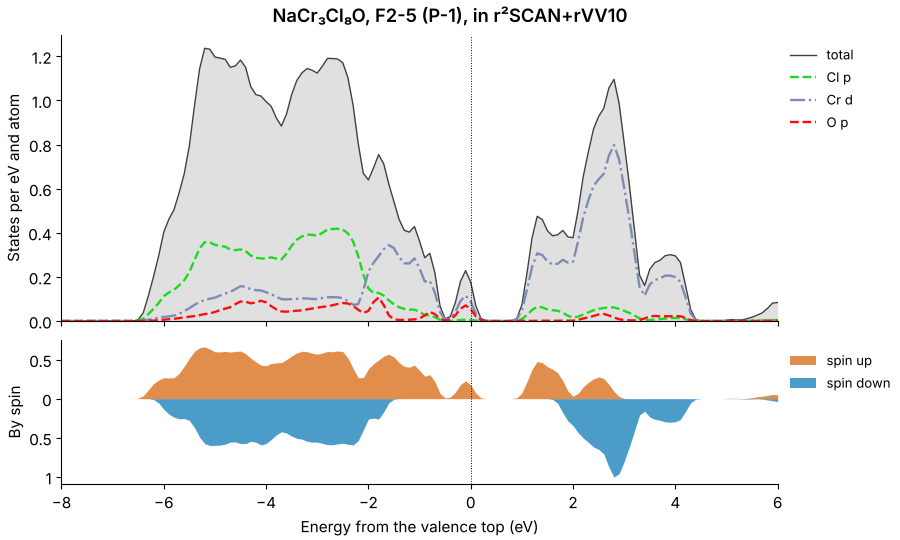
Density of states of F2-5, smeared by 0.1 eV. The gap on the k-mesh is 1.10 eV. The valence top has most weight on Cr d, and the conduction bottom on Cr d. No bands along a path were calculated for this cell of 52 atoms.

F3-1, an ordered state, has 26 atoms in the cell that was calculated.
Its relaxation, from the learned potential's structure, with the volume in Å³/atom, the pressure in GPa, the largest force in eV/Å and the energy in meV/atom above the last step's:
20.680 +0.57 0.203 +0.57
21.096 +0.06 0.212 +1.12
20.697 +0.13 0.047 +0.02
20.682 +0.07 0.024 0.00
Relaxed:
P1; a 5.854, b 8.023, c 12.429, α 81.0, β 87.6, γ 68.9
Na 0.869 0.204 0.819
Na 0.200 0.723 0.166
Cr 0.471 0.078 0.107
Cr 0.106 0.748 0.779
Cr 0.600 0.848 0.877
Cr 0.256 0.521 0.551
Cr 0.965 0.178 0.206
Cr 0.815 0.404 0.434
Cl 0.334 0.130 0.922
Cl 0.652 0.455 0.260
Cl 0.067 0.573 0.378
Cl 0.106 0.139 0.388
Cl 0.881 0.565 0.848
Cl 0.315 0.695 0.947
Cl 0.364 0.913 0.715
Cl 0.737 0.796 0.062
Cl 0.419 0.471 0.725
Cl 0.965 0.786 0.597
Cl 0.510 0.672 0.474
Cl 0.005 0.352 0.606
Cl 0.756 0.231 0.038
Cl 0.562 0.253 0.510
Cl 0.190 0.361 0.136
Cl 0.707 0.013 0.269
O 0.837 0.936 0.816
O 0.234 0.991 0.168
Na has 6 Cl/O at 2.23–3.00 Å; Cr has 6 Cl/O at 1.85–2.48 Å.
By those neighbours, no two Na share an anion; the Cr polyhedra share edges with one another and form sheets. All the bonds between cations and anions together form a three-dimensional network.

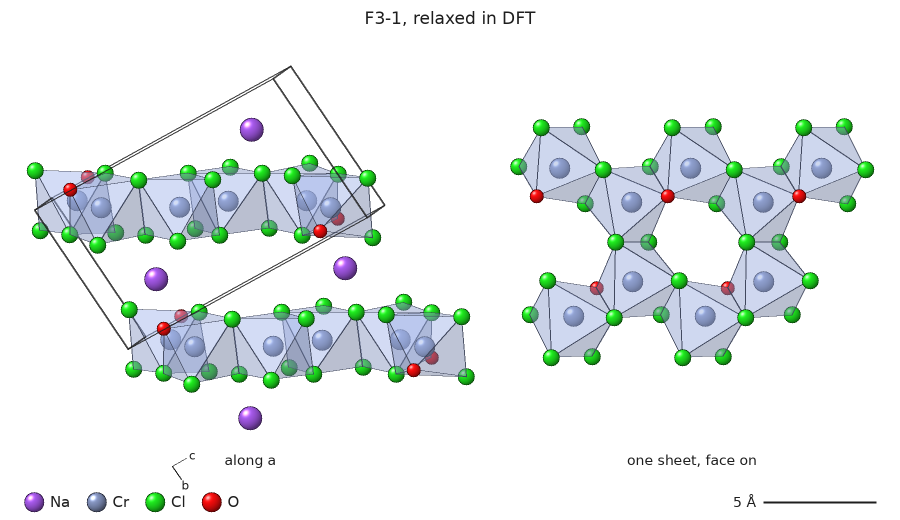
F3-1, relaxed in DFT, seen along a (left) and as one sheet, face on (right), with its conventional cell outlined. Polyhedra are drawn round Cr, and the bonds of Na are left out.

Volume 20.68 Å³/atom. Energy +5.3 meV/atom above DFT's lowest, where the learned potential had +3.5 above its own lowest of these.
On the final k-mesh, 4×3×2, the largest force is 0.023 eV/Å.
The gap is 1.11 eV, and the smallest direct one 1.12 eV.
The valence top lies at V_2 in the up spin, and is 58% Cr d, 37% O p and 4% Cl p. Its inverse masses along x, y and z are 0.25, 0.05 and 0.08 per electron mass.
The conduction bottom lies at X in the up spin, and is 83% Cr d and 14% Cl p. Its inverse masses along x, y and z are 0.23, 0.14 and 0.24 per electron mass.
The net moment's size is 18.00 μB for the 26 atoms, with O 0.10 and Cr 2.67 to 2.71 in the atoms' spheres.
The relaxation and the bands in r²SCAN+rVV10 took 2091 s on 60 CPU cores (Intel(R) Xeon(R) Processor).
The bands nearest the valence top, in eV from it, for the up spin:
Γ: -1.29 -1.25 -1.18 -1.07 -0.80 -0.79 -0.18 -0.12 1.14 1.22 1.24 1.29 1.36 1.55 1.63 1.75
X: -1.30 -1.18 -1.16 -1.10 -0.83 -0.76 -0.10 -0.01 1.11 1.26 1.36 1.42 1.58 1.58 1.67 1.71
Y: -1.33 -1.24 -1.18 -1.06 -0.80 -0.79 -0.17 -0.13 1.16 1.20 1.23 1.29 1.38 1.52 1.64 1.76
Z: -1.29 -1.26 -1.17 -1.12 -0.79 -0.77 -0.18 -0.11 1.15 1.26 1.36 1.37 1.54 1.56 1.71 1.74
R_2: -1.30 -1.22 -1.13 -1.01 -0.80 -0.73 -0.11 -0.01 1.15 1.19 1.22 1.22 1.42 1.60 1.62 1.68
T_2: -1.35 -1.26 -1.16 -1.11 -0.79 -0.77 -0.17 -0.12 1.16 1.25 1.35 1.37 1.53 1.56 1.71 1.78
U_2: -1.28 -1.24 -1.14 -1.00 -0.79 -0.74 -0.11 -0.03 1.15 1.20 1.21 1.25 1.41 1.60 1.62 1.67
V_2: -1.26 -1.17 -1.16 -1.10 -0.84 -0.75 -0.11 0.00 1.14 1.25 1.37 1.42 1.57 1.60 1.66 1.69
0.5 of the way from Γ to X: -1.33 -1.20 -1.14 -1.10 -0.82 -0.77 -0.14 -0.06 1.15 1.23 1.28 1.34 1.47 1.59 1.63 1.75
0.5 of the way from Y to Γ: -1.31 -1.24 -1.18 -1.06 -0.80 -0.79 -0.18 -0.12 1.15 1.22 1.23 1.29 1.37 1.54 1.64 1.75
0.5 of the way from Γ to Z: -1.30 -1.25 -1.18 -1.09 -0.79 -0.78 -0.18 -0.11 1.15 1.26 1.29 1.32 1.46 1.56 1.66 1.75
0.5 of the way from R_2 to Γ: -1.33 -1.22 -1.11 -1.06 -0.80 -0.76 -0.14 -0.07 1.15 1.20 1.22 1.27 1.38 1.55 1.64 1.72
0.5 of the way from Γ to T_2: -1.33 -1.24 -1.18 -1.08 -0.80 -0.78 -0.18 -0.12 1.15 1.26 1.29 1.31 1.46 1.56 1.68 1.74
0.5 of the way from U_2 to Γ: -1.31 -1.24 -1.11 -1.05 -0.80 -0.76 -0.14 -0.07 1.15 1.20 1.23 1.26 1.39 1.55 1.63 1.71
0.5 of the way from Γ to V_2: -1.34 -1.19 -1.15 -1.10 -0.82 -0.78 -0.14 -0.06 1.15 1.24 1.28 1.34 1.48 1.59 1.62 1.74
The bands nearest the valence top, in eV from it, for the down spin:
Γ: -2.37 -2.31 -2.30 -2.23 -2.15 -2.06 -1.84 -1.80 1.90 1.91 2.03 2.15 2.23 2.29 2.33 2.49
X: -2.58 -2.39 -2.35 -2.25 -2.19 -2.17 -1.88 -1.81 1.77 1.80 2.03 2.10 2.31 2.33 2.36 2.45
Y: -2.43 -2.39 -2.27 -2.24 -2.15 -2.14 -1.84 -1.80 1.90 1.92 2.03 2.15 2.23 2.28 2.36 2.48
Z: -2.34 -2.31 -2.29 -2.24 -2.21 -2.12 -1.87 -1.76 1.89 1.89 2.04 2.21 2.26 2.30 2.35 2.44
R_2: -2.45 -2.39 -2.38 -2.31 -2.24 -2.21 -1.82 -1.82 1.77 1.77 2.06 2.07 2.32 2.32 2.38 2.40
T_2: -2.33 -2.30 -2.21 -2.21 -2.15 -2.12 -1.85 -1.77 1.89 1.93 2.04 2.20 2.21 2.30 2.36 2.46
U_2: -2.44 -2.38 -2.32 -2.31 -2.26 -2.21 -1.87 -1.81 1.77 1.78 2.06 2.09 2.32 2.33 2.36 2.40
V_2: -2.53 -2.43 -2.36 -2.30 -2.23 -2.06 -1.87 -1.83 1.76 1.78 2.04 2.10 2.32 2.32 2.38 2.39
0.5 of the way from Γ to X: -2.44 -2.37 -2.36 -2.32 -2.21 -2.20 -1.89 -1.81 1.85 1.87 2.03 2.13 2.26 2.29 2.37 2.46
0.5 of the way from Y to Γ: -2.40 -2.36 -2.29 -2.22 -2.17 -2.09 -1.84 -1.80 1.90 1.91 2.03 2.15 2.23 2.29 2.35 2.49
0.5 of the way from Γ to Z: -2.37 -2.30 -2.30 -2.27 -2.21 -2.08 -1.86 -1.77 1.89 1.90 2.04 2.18 2.25 2.30 2.35 2.45
0.5 of the way from R_2 to Γ: -2.47 -2.44 -2.38 -2.29 -2.22 -2.18 -1.87 -1.79 1.85 1.86 2.04 2.12 2.27 2.30 2.37 2.45
0.5 of the way from Γ to T_2: -2.39 -2.32 -2.25 -2.23 -2.21 -2.10 -1.86 -1.78 1.89 1.90 2.04 2.17 2.24 2.30 2.36 2.45
0.5 of the way from U_2 to Γ: -2.47 -2.44 -2.34 -2.32 -2.29 -2.19 -1.87 -1.80 1.85 1.86 2.04 2.12 2.26 2.31 2.35 2.48
0.5 of the way from Γ to V_2: -2.45 -2.38 -2.34 -2.27 -2.25 -2.15 -1.88 -1.81 1.85 1.87 2.02 2.13 2.26 2.29 2.38 2.48
The density of states per eV and atom, smeared by 0.1 eV, against the energy in eV from the valence top. An orbital's share counts only what lies in the atoms' spheres. Energies with no states are left out. Columns: total, O p, Cl p, Cr d, up, down.
-6.4: 0.05 0.00 0.01 0.00 0.05 0.00
-6.2: 0.22 0.00 0.06 0.01 0.21 0.01
-6.0: 0.38 0.01 0.11 0.02 0.23 0.15
-5.8: 0.55 0.01 0.15 0.03 0.33 0.22
-5.6: 0.68 0.02 0.19 0.04 0.39 0.29
-5.4: 1.05 0.02 0.30 0.08 0.66 0.39
-5.2: 1.19 0.03 0.34 0.09 0.63 0.56
-5.0: 1.20 0.04 0.35 0.11 0.57 0.63
-4.8: 1.13 0.06 0.32 0.12 0.60 0.53
-4.6: 1.21 0.09 0.33 0.15 0.66 0.55
-4.4: 1.23 0.09 0.34 0.16 0.63 0.60
-4.2: 1.06 0.08 0.31 0.14 0.40 0.66
-4.0: 0.93 0.07 0.27 0.12 0.40 0.53
-3.8: 0.90 0.05 0.27 0.11 0.50 0.40
-3.6: 0.91 0.04 0.30 0.09 0.51 0.41
-3.4: 1.19 0.05 0.40 0.11 0.58 0.62
-3.2: 1.06 0.05 0.36 0.10 0.57 0.49
-3.0: 1.10 0.06 0.38 0.10 0.58 0.52
-2.8: 1.22 0.08 0.42 0.11 0.63 0.59
-2.6: 1.25 0.08 0.45 0.10 0.61 0.64
-2.4: 1.14 0.07 0.42 0.08 0.49 0.64
-2.2: 0.78 0.04 0.28 0.09 0.26 0.52
-2.0: 0.51 0.05 0.10 0.20 0.34 0.16
-1.8: 0.88 0.11 0.14 0.37 0.61 0.27
-1.6: 0.47 0.01 0.06 0.28 0.44 0.03
-1.4: 0.54 0.01 0.07 0.34 0.54 0.00
-1.2: 0.48 0.01 0.06 0.31 0.48 0.00
-1.0: 0.22 0.01 0.02 0.15 0.22 0.00
-0.8: 0.30 0.04 0.02 0.18 0.30 0.00
-0.6: 0.06 0.01 0.00 0.04 0.06 0.00
-0.4: 0.01 0.00 0.00 0.00 0.01 0.00
-0.2: 0.19 0.06 0.00 0.10 0.19 0.00
0.0: 0.18 0.06 0.01 0.09 0.18 0.00
0.2: 0.01 0.00 0.00 0.00 0.01 0.00
1.0: 0.07 0.00 0.01 0.04 0.07 0.00
1.2: 0.46 0.00 0.06 0.30 0.46 0.00
1.4: 0.40 0.00 0.05 0.26 0.40 0.00
1.6: 0.45 0.00 0.06 0.30 0.43 0.02
1.8: 0.44 0.00 0.03 0.30 0.18 0.26
2.0: 0.36 0.00 0.01 0.26 0.03 0.33
2.2: 0.64 0.02 0.03 0.46 0.23 0.41
2.4: 0.82 0.02 0.04 0.58 0.18 0.64
2.6: 1.11 0.04 0.07 0.77 0.27 0.83
2.8: 1.05 0.01 0.06 0.77 0.06 0.99
3.0: 0.80 0.00 0.05 0.60 0.00 0.80
3.2: 0.32 0.00 0.02 0.24 0.00 0.32
3.4: 0.13 0.01 0.00 0.09 0.00 0.13
3.6: 0.33 0.03 0.01 0.23 0.00 0.33
3.8: 0.29 0.02 0.01 0.20 0.00 0.29
4.0: 0.27 0.02 0.01 0.18 0.00 0.27
4.2: 0.14 0.01 0.01 0.09 0.00 0.14
5.2: 0.01 0.00 0.00 0.00 0.01 0.00
5.4: 0.01 0.00 0.00 0.00 0.00 0.01
5.6: 0.02 0.00 0.00 0.00 0.01 0.00
5.8: 0.04 0.00 0.00 0.00 0.04 0.01
6.0: 0.09 0.00 0.00 0.00 0.06 0.03
6.2: 0.12 0.00 0.01 0.00 0.08 0.04
6.4: 0.20 0.00 0.01 0.00 0.12 0.08
6.6: 0.26 0.00 0.01 0.00 0.17 0.09
6.8: 0.32 0.00 0.01 0.01 0.19 0.13
7.0: 0.37 0.00 0.01 0.01 0.24 0.13
7.2: 0.50 0.00 0.02 0.01 0.30 0.20
7.4: 0.56 0.01 0.02 0.01 0.30 0.27
7.6: 0.62 0.01 0.03 0.01 0.31 0.31
7.8: 0.64 0.01 0.03 0.01 0.35 0.28
8.0: 0.67 0.00 0.03 0.01 0.36 0.30
8.2: 0.65 0.00 0.03 0.02 0.31 0.35

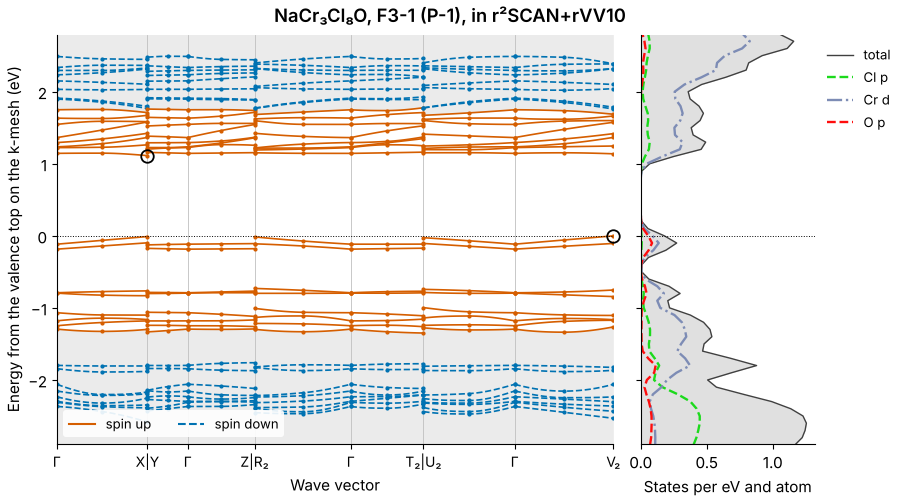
Bands and density of states of F3-1, in its cell of 26 atoms. The gap is 1.11 eV and indirect. The valence top lies at V₂ with most weight on Cr d, and the conduction bottom at X with most on Cr d. Dots are calculated levels and lines join them in order of energy; only 16 bands round the valence top were kept for each spin, and any others lie in the grey areas. Rings mark the band edges.
